# Inelastic neutron scattering: KLuBr4, polymorph S1

The nominal charges in KLuBr4 are K +1, Lu +3 and Br -1.

The phonons here are calculated in the learned interatomic potential that was used for the structure search.

A neutron that creates a phonon loses that phonon's energy, so the scattering at each momentum transfer Q maps the spectrum. For one mode of angular frequency ω and eigenvector e, the strength is |Σ b·exp(−Q·U·Q/2)·(Q·e)/√m|²·(n + 1)·ħ/(2ω). Σ runs over the primitive cell's N atoms, b is the natural element's coherent scattering length in pymatgen's table, U the atom's mean square displacement, m its mass and n the mode's occupation. The dynamical matrix is taken at Q with the atoms' positions in its phases, so e already holds the phase factor through which the atoms interfere. S(Q, E) is the sum of the strengths in an energy bin, averaged over the directions of Q, and divided by N and by the bin's width. Modes under 0.1 THz are left out.

## Polymorph S1

The phonons are the learned potential's, from a supercell of 180 atoms. In each of 40 shells of Q, 0.25 1/Å thick, 100 vectors were drawn at random. The table gives S(Q, E) in thousandths of fm² per meV and atom, averaged over ranges of Q in 1/Å. Empty rows are skipped. Below the optical modes the scattering comes from few of the vectors, and is the least sure. Warming fills the low modes, but its thermal factor also weakens every one-phonon line, so the warm spectrum can lie under the cold one at high energies.

| Energy (meV) | 20 K, Q 0 to 2 | 20 K, Q 2 to 4 | 20 K, Q 4 to 6 | 20 K, Q 6 to 8 | 20 K, Q 8 to 10 | 300 K, Q 2 to 10 |
| --- | --- | --- | --- | --- | --- | --- |
| 0.0 to 0.7 | 9.0 | 46.0 | 177.5 | 218.0 | 346.4 | 557.7 |
| 0.7 to 1.3 | 7.1 | 173.1 | 230.9 | 695.0 | 735.5 | 1253.7 |
| 1.3 to 2.0 | 13.6 | 145.8 | 333.2 | 607.6 | 788.1 | 1002.5 |
| 2.0 to 2.7 | 17.3 | 158.1 | 367.9 | 702.0 | 1031.1 | 964.2 |
| 2.7 to 3.4 | 16.7 | 164.1 | 407.7 | 699.5 | 1021.6 | 880.7 |
| 3.4 to 4.0 | 12.9 | 131.1 | 308.7 | 576.2 | 711.5 | 593.4 |
| 4.0 to 4.7 | 8.8 | 76.1 | 184.3 | 316.2 | 445.4 | 305.3 |
| 4.7 to 5.4 | 11.7 | 102.8 | 247.7 | 443.0 | 604.6 | 343.0 |
| 5.4 to 6.1 | 11.3 | 94.4 | 247.3 | 445.2 | 595.5 | 310.7 |
| 6.1 to 6.7 | 13.9 | 114.1 | 290.6 | 494.5 | 731.1 | 358.2 |
| 6.7 to 7.4 | 12.1 | 95.5 | 251.5 | 431.0 | 619.3 | 289.8 |
| 7.4 to 8.1 | 10.6 | 91.3 | 218.0 | 384.7 | 564.8 | 239.2 |
| 8.1 to 8.7 | 6.2 | 53.6 | 132.2 | 225.6 | 341.1 | 138.8 |
| 8.7 to 9.4 | 6.3 | 53.9 | 137.8 | 236.2 | 347.0 | 133.9 |
| 9.4 to 10.1 | 7.3 | 58.4 | 161.0 | 262.4 | 359.4 | 138.1 |
| 10.1 to 10.8 | 5.6 | 45.4 | 121.9 | 210.8 | 292.8 | 106.0 |
| 10.8 to 11.4 | 4.1 | 34.5 | 85.9 | 140.0 | 197.3 | 68.5 |
| 11.4 to 12.1 | 4.6 | 30.1 | 82.3 | 137.0 | 194.7 | 59.3 |
| 12.1 to 12.8 | 2.1 | 14.4 | 33.7 | 59.6 | 81.5 | 23.3 |
| 12.8 to 13.5 | 2.5 | 14.6 | 37.3 | 65.2 | 91.2 | 23.9 |
| 13.5 to 14.1 | 4.7 | 26.9 | 64.5 | 110.3 | 164.3 | 41.0 |
| 14.1 to 14.8 | 2.1 | 13.8 | 33.8 | 53.9 | 76.6 | 22.3 |
| 14.8 to 15.5 | 3.4 | 19.6 | 48.5 | 77.0 | 112.9 | 31.8 |
| 15.5 to 16.1 | 2.6 | 16.0 | 36.6 | 71.3 | 98.0 | 27.7 |
| 16.1 to 16.8 | 5.1 | 30.9 | 76.1 | 138.8 | 201.6 | 61.0 |
| 16.8 to 17.5 | 7.7 | 46.4 | 123.9 | 210.7 | 309.8 | 91.9 |
| 17.5 to 18.2 | 3.4 | 20.9 | 53.7 | 86.6 | 129.6 | 38.9 |
| 18.8 to 19.5 | 0.6 | 2.9 | 8.3 | 15.2 | 18.6 | 5.9 |
| 19.5 to 20.2 | 3.6 | 19.1 | 50.5 | 90.7 | 126.2 | 36.1 |
| 20.2 to 20.9 | 3.7 | 20.1 | 50.9 | 90.9 | 136.5 | 36.1 |
| 20.9 to 21.5 | 5.4 | 25.4 | 66.6 | 121.0 | 183.8 | 45.1 |
| 21.5 to 22.2 | 2.8 | 12.5 | 29.4 | 58.2 | 87.9 | 20.5 |
| 22.2 to 22.9 | 3.7 | 17.0 | 42.0 | 77.1 | 109.4 | 26.3 |
| 22.9 to 23.6 | 2.5 | 11.5 | 29.6 | 57.3 | 87.7 | 18.8 |
| 23.6 to 24.2 | 2.5 | 11.0 | 30.1 | 55.5 | 88.3 | 18.3 |
| 24.2 to 24.9 | 1.9 | 9.5 | 25.6 | 46.3 | 72.2 | 15.6 |
| 24.9 to 25.6 | 1.2 | 5.6 | 14.1 | 26.9 | 39.8 | 8.9 |
| 25.6 to 26.2 | 0.2 | 1.2 | 2.6 | 3.8 | 5.1 | 1.5 |

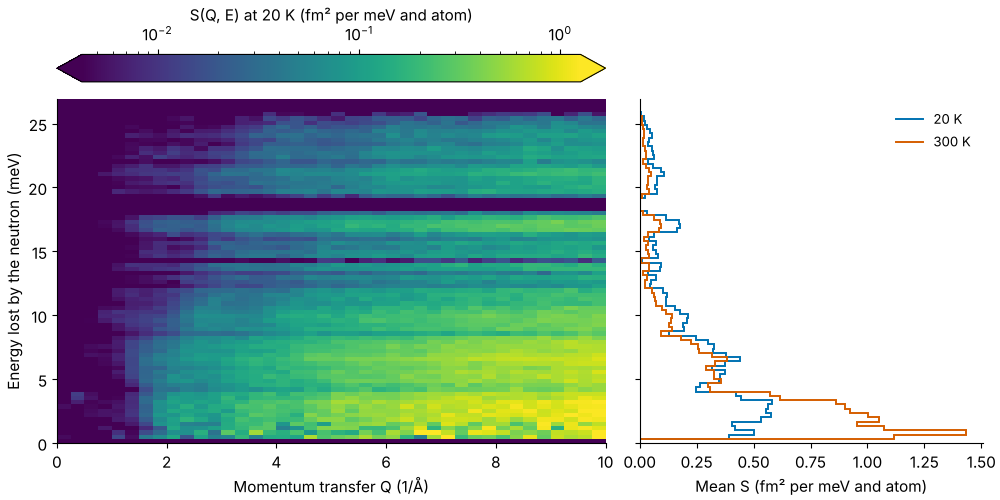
The coherent one-phonon scattering by a powder of S1 at 20 K (left, on a logarithmic scale), and its mean over Q from 2 to 10 1/Å at two temperatures (right). The speckle comes from sampling 100 vectors in each shell of Q.

These are the peaks of the mean spectrum at 20 K. A peak is a bin, 0.34 meV wide, that stands over three combined standard errors above the dip between it and any higher one. The search starts after the first bin that lies wholly above 0.1 THz, and at most the ten highest are listed.

| Energy (meV) | THz | S (fm² per meV and atom) | Standard error of S over ten batches of directions |
| --- | --- | --- | --- |
| 3.2 | 0.77 | 0.5812 | ±0.0142 |
| 5.6 | 1.34 | 0.3758 | ±0.0060 |
| 6.6 | 1.59 | 0.4415 | ±0.0035 |
| 9.9 | 2.40 | 0.2124 | ±0.0023 |
| 14.0 | 3.38 | 0.0937 | ±0.0021 |
| 14.6 | 3.54 | 0.0799 | ±0.0026 |
| 15.6 | 3.78 | 0.0707 | ±0.0029 |
| 17.0 | 4.11 | 0.1751 | ±0.0033 |
| 19.7 | 4.76 | 0.0775 | ±0.0027 |
| 21.0 | 5.08 | 0.1045 | ±0.0018 |

## Limits

As a test, six supercells were drawn from the harmonic phonons' own distribution of displacements, with zero-point motion. This is the rms force that the harmonic constants miss in them, as a share of the whole, at the first of 100, 300 and 600 K where it passes 40%. A large share need not shift an element's mean frequency much.

| T (K) | All atoms of S1 | K | Br | Lu |
| --- | --- | --- | --- | --- |
| 300 | 32% | 50% | 31% | 27% |
| 600 | 53% | 75% | 52% | 38% |

The bars cover the sampling alone. Incoherent scattering, absorption, scattering by several phonons and the modes' widths are left out, as is which Q and E an instrument can reach. With the force constants interpolated between the supercell's own wave vectors, S1 has imaginary modes down to 0.43i THz, which are left out of any sum that meets them. At q = (0, 0, 1/2) in the conventional cell's reciprocal axes, interpolation gives 0.43i THz, and a supercell that holds that wave vector gives 0.29 THz. So that mode is an artefact of the interpolation. False softness tends to overstate the atoms' thermal motion, and makes other values that hang on the lowest modes less sure. In S1 53% of the rms force at 600 K isn't harmonic, so its values at that temperature and above are rough. For K in S1 50% of the rms force isn't harmonic at 300 K, so that element's motion is rough from there. No separate long-range electric term is added to the phonons, so the splitting of longitudinal from transverse optical modes is missing at Γ and rough near it.
